# The electronic properties of each polymorph of TlAgAs3AuO9

The nominal charges in TlAgAs3AuO9 are Tl +1, Ag +1, As +5, Au +1 and O -2. A search with a learned interatomic potential found its low states, of which a few were chosen to stand for the rest. The states were relaxed in DFT (VASP 6.6.1, r²SCAN+rVV10, PAW, a cutoff of 600 eV, no spin-orbit coupling and no U), keeping their symmetry. They were picked by the potential's energies, as the lowest states of the close polymorphs and of some unlike ones, with samples of the orderings, so some low states are left out. The relaxations used a coarser k-mesh than the final energies and bands. A structure is given by its space group, its conventional cell in Å and degrees, and one atom of each site, with its Wyckoff position and fractional coordinates. Wave vectors and meshes refer to the primitive cell that was calculated, which isn't always the one printed. An atom's neighbours are those within 1.2 times the distance of its nearest, with each distance scaled by the two atoms' covalent radii, and any within the sum of those radii.

The states, with their space group (at a looser tolerance than in the listed structures), their energy in meV per atom above the lowest in DFT and in the learned potential, their volume in Å³/atom, and their r²SCAN+rVV10 gap in eV:
S32 (an ordered state), C2/m: 0.0, +3.6, 12.94, 1.62 (2.95 in the hybrid)
F3-1 (one ordering of polymorph S32), C2/m: +0.1, +4.8, 12.92, 1.72 (3.07 in the hybrid)
F3-2 (an ordering of polymorph S32), P1: +3.6, +7.5, 12.92, 1.65 (2.97 in the hybrid)
S47 (an ordered state), C2/m: +9.9, +5.0, 13.31, 1.35 (2.73 in the hybrid)
S50 (an ordered state), Cm: +10.1, +5.1, 13.32, 1.33 (2.70 in the hybrid)
S49 (an ordered state), C2/m: +10.1, +5.1, 13.33, 1.41 (2.72 in the hybrid)
S61 (an ordered state), P1: +11.0, +5.8, 13.32, 1.38 (2.72 in the hybrid)
F1-1 (one ordering of polymorph F1), Cm: +11.6, 0.0, 14.10, 1.28 (2.58 in the hybrid)
F1-4 (an ordering of polymorph F1), P1: +11.9, +0.6, 14.10, 1.25 (2.56 in the hybrid)
F2-10 (an ordering of polymorph F2), P1: +12.4, +2.6, 14.19, 1.35 (2.76 in the hybrid)
F2-7 (an ordering of polymorph F2), P1: +13.2, +2.1, 14.20, 0.84 (2.22 in the hybrid)
F1-8 (an ordered state), P1: +13.9, +2.3, 14.15, 0.90 (2.28 in the hybrid)
F2-24 (an ordering of polymorph F2), P1: +14.8, +3.8, 14.18, 1.10 (2.47 in the hybrid)
F1-25 (an ordering of polymorph F1), P1: +17.0, +4.9, 14.13, 1.17 (2.47 in the hybrid)
F1-50 (an ordering of polymorph F1), P1: +20.4, +9.6, 14.07, 1.24 (2.52 in the hybrid)
F2-82 (an ordering of polymorph F2), P1: +22.3, +12.5, 14.16, 1.05 (2.43 in the hybrid)
F1-SQS (a special quasirandom structure of polymorph F1), P1: +73.5, +65.2, 14.14, 0.85 (2.08 in the hybrid)
S1767 (an ordered state), P1: +102.2, +77.8, 15.74, 2.16 (3.89 in the hybrid)
The hybrid's share of exact exchange is 1/ε∞. For F1-1, S47, F1-SQS, F1-25, F1-4, F1-50, F2-7, F2-24, F2-82, F2-10, F1-8, F3-1, F3-2, S50, S1767, S49 and S61 it was taken from another low structure's ε∞. Any other ordering takes its framework's.

The polymorphs in DFT, with the static energy of the lowest state calculated for each, in meV per atom above the lowest of all and then against the competing mixture:
S32: 0.0, +37.4
S47: +9.9, +47.3
S50: +10.1, +47.5
S49: +10.1, +47.5
S61: +11.0, +48.4
F1: +11.6, +49.0
F2: +12.4, +49.8
F1-8: +13.9, +51.4
S1767: +102.2, +139.7
In static DFT TlAgAs3AuO9 lies 37.4 meV/atom above Au, AgAsO3 and TlAs2O6, which are DFT's lowest mixture of the solids that the potential put in a mixture at any temperature. With the potential's free energies shifted by DFT, the lowest polymorph with DFT and its free energy above the products in meV per atom are S32 at +38.2 at 100 K, S32 at +38.3 at 300 K, S32 at +38.5 at 450 K, S32 at +38.4 at 600 K and S32 at +37.6 at 900 K. On that basis, at 100, 300, 450, 600 and 900 K TlAgAs3AuO9 is unstable, and would split into AgAsO3, Au and TlAs2O6.
Warning, printed by the script: states were filed under a framework by their neighbours' distances. An atom-by-atom test suggests, though a looser one doesn't, that the lowest structure at 300 K isn't an ordering of the framework that it's filed under, so it's a polymorph of its own, and that framework's mixed sites don't describe it. The filing may also hide a change of polymorph, from S32 to F3, by 600 K. No lowest free energy changes.

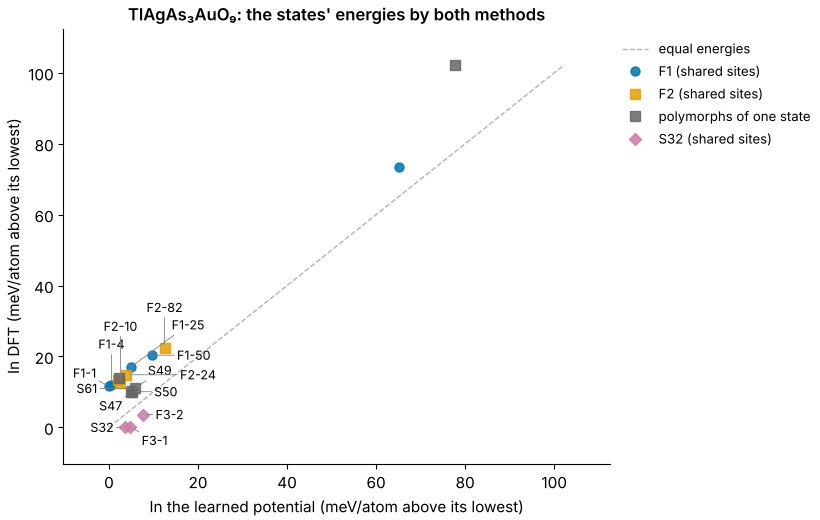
The static energies of the 18 states relaxed in r²SCAN+rVV10 against the learned potential's, by polymorph. DFT puts S32 lowest, and the potential's lowest of these, F1-1, 11.6 meV/atom above it. After a common shift the two differ by 6.8 meV/atom, as a root mean square.

## Each polymorph's properties

Each polymorph has its own properties, averaged over its own orderings and no others. An ordering's share is the potential's, for all the orderings that it stands for, times the Boltzmann factor of what DFT changes in the energy of its cell. Where one ordering's DFT energy is rough, its polymorph keeps the potential's shares, and DFT moves no weight. An error of 1 meV per atom in a large cell is several kT, so DFT's shares can fall on one ordering by chance, and the average under the potential's own shares follows in brackets. The spread is that over the orderings. The polymorphs' properties are for static structures, with no thermal expansion and no shift of the gap by vibrations.

Polymorph S32 at 100 K, from its state S32 alone, its lowest in free energy:
volume: 12.94 Å³/atom
r²SCAN+rVV10 gap: 1.624 eV
r²SCAN+rVV10 direct gap: 2.427 eV
gap in the hybrid: 2.949 eV
mean inverse hole mass: 1.07 per electron mass
mean inverse electron mass: 1.45 per electron mass
framework's ε∞: 5.03

Polymorph S32 at 200 K, from its state S32 alone, its lowest in free energy:
volume: 12.94 Å³/atom
r²SCAN+rVV10 gap: 1.624 eV
r²SCAN+rVV10 direct gap: 2.427 eV
gap in the hybrid: 2.949 eV
mean inverse hole mass: 1.07 per electron mass
mean inverse electron mass: 1.45 per electron mass
framework's ε∞: 5.03

Polymorph S32 at 300 K, from its state S32 alone, its lowest in free energy:
volume: 12.94 Å³/atom
r²SCAN+rVV10 gap: 1.624 eV
r²SCAN+rVV10 direct gap: 2.427 eV
gap in the hybrid: 2.949 eV
mean inverse hole mass: 1.07 per electron mass
mean inverse electron mass: 1.45 per electron mass
framework's ε∞: 5.03

Polymorph S32 at 450 K, from its state S32 alone, its lowest in free energy:
volume: 12.94 Å³/atom
r²SCAN+rVV10 gap: 1.624 eV
r²SCAN+rVV10 direct gap: 2.427 eV
gap in the hybrid: 2.949 eV
mean inverse hole mass: 1.07 per electron mass
mean inverse electron mass: 1.45 per electron mass
framework's ε∞: 5.03

Polymorph S32 at 600 K: F3-1 65%, F3-2 35%. That is 1.8 effective orderings, and DFT moved 11% of the weight.
volume: 12.92 Å³/atom, spread 0.00 (12.92)
r²SCAN+rVV10 gap: 1.694 eV, spread 0.032 (1.687)
r²SCAN+rVV10 direct gap: 2.394 eV, spread 0.004 (2.393)
gap in the hybrid: 3.038 eV, spread 0.049 (3.027)
mean inverse hole mass: 0.88 per electron mass, spread 0.33 (0.80)
mean inverse electron mass: 1.63 per electron mass, spread 0.05 (1.62)

Polymorph S32 at 750 K: F3-1 55%, F3-2 45%. That is 2.0 effective orderings, and DFT moved 8.8% of the weight.
volume: 12.92 Å³/atom, spread 0.00 (12.92)
r²SCAN+rVV10 gap: 1.687 eV, spread 0.033 (1.681)
r²SCAN+rVV10 direct gap: 2.393 eV, spread 0.004 (2.392)
gap in the hybrid: 3.028 eV, spread 0.051 (3.019)
mean inverse hole mass: 0.81 per electron mass, spread 0.35 (0.74)
mean inverse electron mass: 1.62 per electron mass, spread 0.05 (1.61)

Polymorph S32 at 900 K: F3-2 52%, F3-1 48%. That is 2.0 effective orderings, and DFT moved 7.2% of the weight.
volume: 12.92 Å³/atom, spread 0.00 (12.92)
r²SCAN+rVV10 gap: 1.683 eV, spread 0.033 (1.678)
r²SCAN+rVV10 direct gap: 2.392 eV, spread 0.004 (2.392)
gap in the hybrid: 3.020 eV, spread 0.051 (3.013)
mean inverse hole mass: 0.75 per electron mass, spread 0.35 (0.70)
mean inverse electron mass: 1.61 per electron mass, spread 0.05 (1.60)

Polymorph S32 at 1050 K: F3-2 57%, F3-1 43%. That is 2.0 effective orderings, and DFT moved 6.0% of the weight.
volume: 12.92 Å³/atom, spread 0.00 (12.92)
r²SCAN+rVV10 gap: 1.679 eV, spread 0.033 (1.675)
r²SCAN+rVV10 direct gap: 2.392 eV, spread 0.004 (2.391)
gap in the hybrid: 3.015 eV, spread 0.050 (3.009)
mean inverse hole mass: 0.72 per electron mass, spread 0.34 (0.67)
mean inverse electron mass: 1.61 per electron mass, spread 0.05 (1.60)

Polymorph S32 at 1200 K: F3-2 62%, F3-1 38%. That is 1.9 effective orderings, and DFT moved 5.1% of the weight.
volume: 12.92 Å³/atom, spread 0.00 (12.92)
r²SCAN+rVV10 gap: 1.676 eV, spread 0.032 (1.673)
r²SCAN+rVV10 direct gap: 2.391 eV, spread 0.004 (2.391)
gap in the hybrid: 3.010 eV, spread 0.050 (3.005)
mean inverse hole mass: 0.69 per electron mass, spread 0.34 (0.65)
mean inverse electron mass: 1.60 per electron mass, spread 0.05 (1.60)

Polymorph S32 at 1500 K: F3-2 68%, F3-1 32%. That is 1.8 effective orderings, and DFT moved 3.7% of the weight.
volume: 12.92 Å³/atom, spread 0.00 (12.92)
r²SCAN+rVV10 gap: 1.672 eV, spread 0.031 (1.669)
r²SCAN+rVV10 direct gap: 2.391 eV, spread 0.004 (2.391)
gap in the hybrid: 3.004 eV, spread 0.048 (3.001)
mean inverse hole mass: 0.64 per electron mass, spread 0.33 (0.62)
mean inverse electron mass: 1.60 per electron mass, spread 0.05 (1.59)

Polymorph S32 at 1800 K: F3-2 72%, F3-1 28%. That is 1.7 effective orderings, and DFT moved 2.9% of the weight.
volume: 12.92 Å³/atom, spread 0.00 (12.92)
r²SCAN+rVV10 gap: 1.669 eV, spread 0.030 (1.667)
r²SCAN+rVV10 direct gap: 2.391 eV, spread 0.004 (2.390)
gap in the hybrid: 3.000 eV, spread 0.046 (2.997)
mean inverse hole mass: 0.61 per electron mass, spread 0.31 (0.59)
mean inverse electron mass: 1.59 per electron mass, spread 0.05 (1.59)

Polymorph S47, which is taken as one ordered structure:
volume: 13.31 Å³/atom
r²SCAN+rVV10 gap: 1.351 eV
r²SCAN+rVV10 direct gap: 1.414 eV
gap in the hybrid: 2.731 eV
mean inverse hole mass: 0.19 per electron mass
mean inverse electron mass: 2.59 per electron mass

Polymorph S50, which is taken as one ordered structure:
volume: 13.32 Å³/atom
r²SCAN+rVV10 gap: 1.334 eV
r²SCAN+rVV10 direct gap: 1.409 eV
gap in the hybrid: 2.700 eV
mean inverse hole mass: 0.14 per electron mass
mean inverse electron mass: 2.17 per electron mass

Polymorph S49, which is taken as one ordered structure:
volume: 13.33 Å³/atom
r²SCAN+rVV10 gap: 1.411 eV
r²SCAN+rVV10 direct gap: 1.472 eV
gap in the hybrid: 2.717 eV
mean inverse hole mass: 0.08 per electron mass
mean inverse electron mass: 1.77 per electron mass

Polymorph S61, which is taken as one ordered structure:
volume: 13.32 Å³/atom
r²SCAN+rVV10 gap: 1.380 eV
r²SCAN+rVV10 direct gap: 1.462 eV
gap in the hybrid: 2.722 eV
mean inverse hole mass: 0.10 per electron mass
mean inverse electron mass: 2.32 per electron mass

Polymorph F1 at 100 K: F1-1 88%, F1-4 12%. That is 1.3 effective orderings, and DFT moved 8.7% of the weight.
volume: 14.10 Å³/atom, spread 0.00 (14.10)
r²SCAN+rVV10 gap: 1.275 eV, spread 0.010 (1.278)
r²SCAN+rVV10 direct gap: 1.795 eV, spread 0.021 (1.801)
gap in the hybrid: 2.578 eV, spread 0.006 (2.580)
mean inverse hole mass: 0.64 per electron mass, spread 0.00 (0.64)
mean inverse electron mass: 2.17 per electron mass, spread 0.07 (2.15)

Polymorph F1 at 200 K: F1-1 70%, F1-4 30%. That is 1.7 effective orderings, and DFT moved 12% of the weight.
volume: 14.10 Å³/atom, spread 0.00 (14.10)
r²SCAN+rVV10 gap: 1.270 eV, spread 0.014 (1.273)
r²SCAN+rVV10 direct gap: 1.784 eV, spread 0.029 (1.792)
gap in the hybrid: 2.575 eV, spread 0.008 (2.578)
mean inverse hole mass: 0.64 per electron mass, spread 0.00 (0.64)
mean inverse electron mass: 2.21 per electron mass, spread 0.10 (2.18)

Polymorph F1 at 300 K: F1-1 60%, F1-4 40%. That is 1.9 effective orderings, and DFT moved 10% of the weight.
volume: 14.10 Å³/atom, spread 0.00 (14.10)
r²SCAN+rVV10 gap: 1.267 eV, spread 0.015 (1.270)
r²SCAN+rVV10 direct gap: 1.778 eV, spread 0.031 (1.784)
gap in the hybrid: 2.574 eV, spread 0.009 (2.575)
mean inverse hole mass: 0.64 per electron mass, spread 0.00 (0.64)
mean inverse electron mass: 2.23 per electron mass, spread 0.11 (2.21)

Polymorph F1 at 450 K: F1-1 52%, F1-4 48%. That is 2.0 effective orderings, and DFT moved 7.2% of the weight.
volume: 14.10 Å³/atom, spread 0.00 (14.10)
r²SCAN+rVV10 gap: 1.264 eV, spread 0.015 (1.266)
r²SCAN+rVV10 direct gap: 1.773 eV, spread 0.032 (1.777)
gap in the hybrid: 2.572 eV, spread 0.009 (2.573)
mean inverse hole mass: 0.64 per electron mass, spread 0.01 (0.64)
mean inverse electron mass: 2.25 per electron mass, spread 0.11 (2.23)

Polymorph F1 at 600 K: F1-4 52%, F1-1 47%. That is 2.0 effective orderings, and DFT moved 5.7% of the weight.
volume: 14.10 Å³/atom, spread 0.00 (14.10)
r²SCAN+rVV10 gap: 1.262 eV, spread 0.017 (1.263)
r²SCAN+rVV10 direct gap: 1.770 eV, spread 0.032 (1.773)
gap in the hybrid: 2.571 eV, spread 0.012 (2.571)
mean inverse hole mass: 0.64 per electron mass, spread 0.02 (0.64)
mean inverse electron mass: 2.26 per electron mass, spread 0.12 (2.25)

Polymorph F1 at 750 K: F1-4 54%, F1-1 44%, F1-25 1.6%. That is 2.1 effective orderings, and DFT moved 5.0% of the weight.
volume: 14.10 Å³/atom, spread 0.00 (14.10)
r²SCAN+rVV10 gap: 1.260 eV, spread 0.019 (1.261)
r²SCAN+rVV10 direct gap: 1.768 eV, spread 0.035 (1.769)
gap in the hybrid: 2.569 eV, spread 0.015 (2.569)
mean inverse hole mass: 0.64 per electron mass, spread 0.03 (0.65)
mean inverse electron mass: 2.26 per electron mass, spread 0.12 (2.25)

Polymorph F1 at 900 K: F1-4 54%, F1-1 41%, F1-25 3.1%, F1-50 1.6%. That is 2.2 effective orderings, and DFT moved 4.8% of the weight.
volume: 14.10 Å³/atom, spread 0.01 (14.10)
r²SCAN+rVV10 gap: 1.258 eV, spread 0.022 (1.258)
r²SCAN+rVV10 direct gap: 1.768 eV, spread 0.040 (1.767)
gap in the hybrid: 2.567 eV, spread 0.020 (2.566)
mean inverse hole mass: 0.65 per electron mass, spread 0.04 (0.65)
mean inverse electron mass: 2.26 per electron mass, spread 0.12 (2.25)

Polymorph F1 at 1050 K: F1-4 53%, F1-1 38%, F1-25 5.0%, F1-50 3.9%. That is 2.3 effective orderings, and DFT moved 4.9% of the weight.
volume: 14.10 Å³/atom, spread 0.01 (14.10)
r²SCAN+rVV10 gap: 1.256 eV, spread 0.025 (1.254)
r²SCAN+rVV10 direct gap: 1.770 eV, spread 0.049 (1.767)
gap in the hybrid: 2.564 eV, spread 0.025 (2.562)
mean inverse hole mass: 0.65 per electron mass, spread 0.05 (0.66)
mean inverse electron mass: 2.25 per electron mass, spread 0.13 (2.24)

Polymorph F1 at 1200 K: F1-4 51%, F1-1 35%, F1-50 7.7%, F1-25 6.8%. That is 2.6 effective orderings, and DFT moved 5.1% of the weight.
volume: 14.10 Å³/atom, spread 0.01 (14.10)
r²SCAN+rVV10 gap: 1.253 eV, spread 0.027 (1.251)
r²SCAN+rVV10 direct gap: 1.775 eV, spread 0.060 (1.769)
gap in the hybrid: 2.560 eV, spread 0.028 (2.558)
mean inverse hole mass: 0.66 per electron mass, spread 0.06 (0.67)
mean inverse electron mass: 2.24 per electron mass, spread 0.14 (2.23)

Polymorph F1 at 1500 K: F1-4 44%, F1-1 28%, F1-50 19%, F1-25 10%. That is 3.2 effective orderings, and DFT moved 5.7% of the weight.
volume: 14.10 Å³/atom, spread 0.02 (14.10)
r²SCAN+rVV10 gap: 1.247 eV, spread 0.030 (1.245)
r²SCAN+rVV10 direct gap: 1.792 eV, spread 0.081 (1.782)
gap in the hybrid: 2.551 eV, spread 0.033 (2.550)
mean inverse hole mass: 0.67 per electron mass, spread 0.07 (0.68)
mean inverse electron mass: 2.21 per electron mass, spread 0.15 (2.20)

Polymorph F1 at 1800 K: F1-4 35%, F1-50 32%, F1-1 22%, F1-25 11%. That is 3.5 effective orderings, and DFT moved 6.3% of the weight.
volume: 14.10 Å³/atom, spread 0.02 (14.10)
r²SCAN+rVV10 gap: 1.242 eV, spread 0.030 (1.240)
r²SCAN+rVV10 direct gap: 1.814 eV, spread 0.095 (1.800)
gap in the hybrid: 2.544 eV, spread 0.034 (2.543)
mean inverse hole mass: 0.69 per electron mass, spread 0.07 (0.69)
mean inverse electron mass: 2.17 per electron mass, spread 0.15 (2.17)

Polymorph F2 at 100 K: F2-10 100%. That is 1.0 effective orderings, and DFT moved 83% of the weight.
volume: 14.19 Å³/atom, spread 0.00 (14.19)
r²SCAN+rVV10 gap: 1.349 eV, spread 0.010 (0.928)
r²SCAN+rVV10 direct gap: 1.812 eV, spread 0.005 (1.594)
gap in the hybrid: 2.761 eV, spread 0.011 (2.318)
mean inverse hole mass: 0.03 per electron mass, spread 0.03 (1.13)
mean inverse electron mass: 1.91 per electron mass, spread 0.00 (2.06)

Polymorph F2 at 200 K: F2-10 99%. That is 1.0 effective orderings, and DFT moved 49% of the weight.
volume: 14.19 Å³/atom, spread 0.00 (14.19)
r²SCAN+rVV10 gap: 1.345 eV, spread 0.048 (1.104)
r²SCAN+rVV10 direct gap: 1.809 eV, spread 0.027 (1.678)
gap in the hybrid: 2.756 eV, spread 0.050 (2.501)
mean inverse hole mass: 0.04 per electron mass, spread 0.12 (0.67)
mean inverse electron mass: 1.92 per electron mass, spread 0.02 (1.99)

Polymorph F2 at 300 K: F2-10 96%, F2-7 2.2%, F2-24 1.4%. That is 1.1 effective orderings, and DFT moved 39% of the weight.
volume: 14.19 Å³/atom, spread 0.00 (14.19)
r²SCAN+rVV10 gap: 1.335 eV, spread 0.080 (1.165)
r²SCAN+rVV10 direct gap: 1.802 eV, spread 0.054 (1.692)
gap in the hybrid: 2.745 eV, spread 0.086 (2.563)
mean inverse hole mass: 0.07 per electron mass, spread 0.21 (0.51)
mean inverse electron mass: 1.92 per electron mass, spread 0.03 (1.95)

Polymorph F2 at 450 K: F2-10 89%, F2-24 7.2%, F2-7 4.0%. That is 1.3 effective orderings, and DFT moved 35% of the weight.
volume: 14.19 Å³/atom, spread 0.00 (14.19)
r²SCAN+rVV10 gap: 1.312 eV, spread 0.115 (1.186)
r²SCAN+rVV10 direct gap: 1.778 eV, spread 0.096 (1.674)
gap in the hybrid: 2.719 eV, spread 0.126 (2.579)
mean inverse hole mass: 0.13 per electron mass, spread 0.30 (0.46)
mean inverse electron mass: 1.91 per electron mass, spread 0.05 (1.91)

Polymorph F2 at 600 K: F2-10 79%, F2-24 16%, F2-7 4.9%. That is 1.5 effective orderings, and DFT moved 31% of the weight.
volume: 14.19 Å³/atom, spread 0.00 (14.19)
r²SCAN+rVV10 gap: 1.286 eV, spread 0.135 (1.186)
r²SCAN+rVV10 direct gap: 1.747 eV, spread 0.127 (1.652)
gap in the hybrid: 2.688 eV, spread 0.149 (2.575)
mean inverse hole mass: 0.20 per electron mass, spread 0.36 (0.47)
mean inverse electron mass: 1.90 per electron mass, spread 0.07 (1.88)

Polymorph F2 at 750 K: F2-10 70%, F2-24 24%, F2-7 5.2%. That is 1.8 effective orderings, and DFT moved 27% of the weight.
volume: 14.19 Å³/atom, spread 0.00 (14.18)
r²SCAN+rVV10 gap: 1.263 eV, spread 0.144 (1.181)
r²SCAN+rVV10 direct gap: 1.718 eV, spread 0.145 (1.635)
gap in the hybrid: 2.661 eV, spread 0.162 (2.568)
mean inverse hole mass: 0.26 per electron mass, spread 0.39 (0.48)
mean inverse electron mass: 1.89 per electron mass, spread 0.08 (1.87)

Polymorph F2 at 900 K: F2-10 62%, F2-24 32%, F2-7 5.3%. That is 2.0 effective orderings, and DFT moved 23% of the weight.
volume: 14.19 Å³/atom, spread 0.01 (14.18)
r²SCAN+rVV10 gap: 1.243 eV, spread 0.148 (1.177)
r²SCAN+rVV10 direct gap: 1.692 eV, spread 0.155 (1.622)
gap in the hybrid: 2.637 eV, spread 0.167 (2.561)
mean inverse hole mass: 0.31 per electron mass, spread 0.40 (0.49)
mean inverse electron mass: 1.88 per electron mass, spread 0.08 (1.86)

Polymorph F2 at 1050 K: F2-10 56%, F2-24 37%, F2-7 5.2%, F2-82 1.8%. That is 2.2 effective orderings, and DFT moved 19% of the weight.
volume: 14.18 Å³/atom, spread 0.01 (14.18)
r²SCAN+rVV10 gap: 1.226 eV, spread 0.149 (1.172)
r²SCAN+rVV10 direct gap: 1.670 eV, spread 0.160 (1.611)
gap in the hybrid: 2.618 eV, spread 0.169 (2.555)
mean inverse hole mass: 0.36 per electron mass, spread 0.40 (0.51)
mean inverse electron mass: 1.87 per electron mass, spread 0.09 (1.85)

Polymorph F2 at 1200 K: F2-10 50%, F2-24 41%, F2-7 5.0%, F2-82 3.8%. That is 2.4 effective orderings, and DFT moved 17% of the weight.
volume: 14.18 Å³/atom, spread 0.01 (14.18)
r²SCAN+rVV10 gap: 1.212 eV, spread 0.149 (1.167)
r²SCAN+rVV10 direct gap: 1.651 eV, spread 0.161 (1.601)
gap in the hybrid: 2.600 eV, spread 0.168 (2.549)
mean inverse hole mass: 0.40 per electron mass, spread 0.40 (0.52)
mean inverse electron mass: 1.87 per electron mass, spread 0.09 (1.85)

Polymorph F2 at 1500 K: F2-24 45%, F2-10 40%, F2-82 10%, F2-7 4.4%. That is 2.6 effective orderings, and DFT moved 14% of the weight.
volume: 14.18 Å³/atom, spread 0.01 (14.18)
r²SCAN+rVV10 gap: 1.186 eV, spread 0.145 (1.157)
r²SCAN+rVV10 direct gap: 1.618 eV, spread 0.160 (1.585)
gap in the hybrid: 2.571 eV, spread 0.164 (2.537)
mean inverse hole mass: 0.48 per electron mass, spread 0.40 (0.55)
mean inverse electron mass: 1.87 per electron mass, spread 0.10 (1.85)

Polymorph F2 at 1800 K: F2-24 45%, F2-10 33%, F2-82 18%, F2-7 3.8%. That is 2.9 effective orderings, and DFT moved 11% of the weight.
volume: 14.18 Å³/atom, spread 0.01 (14.18)
r²SCAN+rVV10 gap: 1.165 eV, spread 0.139 (1.146)
r²SCAN+rVV10 direct gap: 1.592 eV, spread 0.154 (1.570)
gap in the hybrid: 2.546 eV, spread 0.156 (2.525)
mean inverse hole mass: 0.54 per electron mass, spread 0.39 (0.59)
mean inverse electron mass: 1.87 per electron mass, spread 0.10 (1.86)

Polymorph F1-8, which is taken as one ordered structure:
volume: 14.15 Å³/atom
r²SCAN+rVV10 gap: 0.895 eV
r²SCAN+rVV10 direct gap: 1.529 eV
gap in the hybrid: 2.283 eV
mean inverse hole mass: 1.24 per electron mass
mean inverse electron mass: 2.11 per electron mass

Polymorph S1767, which is taken as one ordered structure:
volume: 15.74 Å³/atom
r²SCAN+rVV10 gap: 2.163 eV
r²SCAN+rVV10 direct gap: 2.292 eV
gap in the hybrid: 3.888 eV
mean inverse hole mass: 0.09 per electron mass
mean inverse electron mass: 0.86 per electron mass

The average r²SCAN+rVV10 gap of polymorph F1 at 300 K, as each ordering's share times its value:
F1-1: 0.6036 × 1.279 = 0.7718
F1-4: 0.3963 × 1.249 = 0.4949
The sum is 1.2666 over shares of 0.9999, which gives 1.267 eV.

The average r²SCAN+rVV10 gap of polymorph F1 at 900 K, as each ordering's share times its value:
F1-4: 0.5428 × 1.249 = 0.6778
F1-1: 0.4101 × 1.279 = 0.5244
F1-25: 0.0314 × 1.169 = 0.0368
F1-50: 0.0157 × 1.236 = 0.0194
The sum is 1.2584 over shares of 1.0001, which gives 1.258 eV.

The average r²SCAN+rVV10 gap of polymorph F2 at 300 K, as each ordering's share times its value:
F2-10: 0.9639 × 1.350 = 1.3010
F2-7: 0.0223 × 0.840 = 0.0188
F2-24: 0.0138 × 1.105 = 0.0152
The sum is 1.3350 over shares of 1.0000, which gives 1.335 eV.

The average r²SCAN+rVV10 gap of polymorph F2 at 900 K, as each ordering's share times its value:
F2-10: 0.6227 × 1.350 = 0.8405
F2-24: 0.3177 × 1.105 = 0.3510
F2-7: 0.0529 × 0.840 = 0.0444
F2-82: 0.0068 × 1.050 = 0.0071
The sum is 1.2429 over shares of 1.0000, which gives 1.243 eV.

The average r²SCAN+rVV10 gap of polymorph S32 at 900 K, as each ordering's share times its value:
F3-2: 0.5202 × 1.651 = 0.8586
F3-1: 0.4798 × 1.717 = 0.8239
The sum is 1.6825 over shares of 1.0000, which gives 1.682 eV.

The mean density of states of polymorph F1 at 300 K, per eV and atom, every 0.2 eV from -8 eV, with each ordering's valence top or Fermi level at 0:
0.25 0.38 0.39 0.45 0.48 0.51 0.38 0.33 0.26 0.26 0.33 0.26 0.33 0.37 0.43 0.49 0.50 0.43 0.58 0.69 0.87 0.91 0.92 0.93 1.09 1.13 0.98 1.07 1.13 1.03 0.71 0.75 0.82 0.86 0.37 0.14 0.07 0.10 0.07 0.06 0.05 0.00 0.00 0.00 0.00 0.00 0.00 0.00 0.03 0.04 0.05 0.08 0.09 0.13 0.17 0.20 0.29 0.32 0.37 0.48 0.54 0.52 0.38 0.13 0.15 0.15 0.17 0.21 0.12 0.03 0.02 0.07 0.09 0.12 0.23 0.30 0.31 0.32 0.37 0.42 0.41 0.35 0.33 0.31 0.41 0.45 0.42 0.40 0.40 0.34

The mean density of states of polymorph F1 at 900 K, per eV and atom, every 0.2 eV from -8 eV, with each ordering's valence top or Fermi level at 0:
0.25 0.38 0.40 0.43 0.48 0.52 0.38 0.33 0.25 0.27 0.33 0.25 0.31 0.39 0.43 0.47 0.50 0.45 0.59 0.67 0.87 0.94 0.93 0.92 1.08 1.12 0.98 1.06 1.16 1.03 0.71 0.75 0.83 0.84 0.37 0.15 0.07 0.10 0.07 0.06 0.04 0.00 0.00 0.00 0.00 0.00 0.00 0.00 0.03 0.04 0.05 0.08 0.09 0.13 0.17 0.20 0.28 0.32 0.38 0.48 0.53 0.52 0.37 0.13 0.15 0.15 0.17 0.21 0.12 0.04 0.02 0.07 0.09 0.12 0.23 0.31 0.30 0.32 0.38 0.43 0.40 0.34 0.33 0.32 0.42 0.46 0.42 0.41 0.39

The mean density of states of polymorph F2 at 300 K, per eV and atom, every 0.2 eV from -8 eV, with each ordering's valence top or Fermi level at 0:
0.24 0.34 0.41 0.42 0.50 0.51 0.41 0.32 0.32 0.29 0.36 0.28 0.22 0.31 0.47 0.52 0.52 0.46 0.65 0.65 0.77 0.91 0.99 0.96 0.99 1.08 1.16 1.10 0.98 1.14 0.88 0.52 0.68 0.92 0.48 0.11 0.07 0.05 0.05 0.08 0.13 0.01 0.00 0.00 0.00 0.00 0.00 0.01 0.01 0.06 0.06 0.05 0.11 0.14 0.15 0.21 0.25 0.32 0.35 0.43 0.54 0.53 0.43 0.14 0.16 0.18 0.16 0.16 0.15 0.08 0.05 0.03 0.08 0.14 0.20 0.31 0.30 0.31 0.32 0.38 0.44 0.37 0.36 0.28 0.40 0.43 0.43 0.41

The mean density of states of polymorph F2 at 900 K, per eV and atom, every 0.2 eV from -8 eV, with each ordering's valence top or Fermi level at 0:
0.29 0.36 0.41 0.45 0.52 0.46 0.38 0.32 0.32 0.29 0.32 0.29 0.28 0.37 0.47 0.50 0.52 0.50 0.67 0.73 0.85 0.93 1.00 0.95 1.01 1.08 1.11 1.12 1.04 1.00 0.75 0.58 0.76 0.73 0.35 0.11 0.07 0.06 0.05 0.06 0.11 0.01 0.00 0.00 0.00 0.00 0.01 0.02 0.02 0.06 0.06 0.07 0.11 0.15 0.18 0.23 0.27 0.33 0.40 0.47 0.53 0.47 0.33 0.14 0.15 0.17 0.17 0.16 0.10 0.07 0.06 0.05 0.11 0.17 0.24 0.30 0.29 0.32 0.35 0.39 0.42 0.35 0.35 0.34 0.42 0.43 0.42 0.39

The mean density of states of polymorph S32 at 300 K, per eV and atom, every 0.2 eV from -8 eV, with each ordering's valence top or Fermi level at 0:
0.38 0.33 0.36 0.34 0.49 0.54 0.53 0.36 0.39 0.24 0.20 0.31 0.27 0.27 0.42 0.49 0.49 0.53 0.66 0.64 0.84 1.07 1.10 0.93 0.83 0.83 1.17 1.27 1.28 1.06 1.03 0.78 0.67 0.49 0.33 0.16 0.17 0.18 0.16 0.09 0.03 0.00 0.00 0.00 0.00 0.00 0.00 0.00 0.01 0.03 0.06 0.07 0.10 0.11 0.18 0.33 0.22 0.21 0.26 0.31 0.32 0.47 0.56 0.29 0.16 0.14 0.06 0.12 0.13 0.06 0.01 0.02 0.13 0.22 0.29 0.29 0.30 0.24 0.35 0.29 0.31 0.31 0.26 0.26 0.30 0.30 0.38 0.35 0.48 0.43 0.47 0.41 0.39

The mean density of states of polymorph S32 at 900 K, per eV and atom, every 0.2 eV from -8 eV, with each ordering's valence top or Fermi level at 0:
0.51 0.32 0.28 0.32 0.38 0.48 0.46 0.51 0.37 0.33 0.33 0.33 0.30 0.22 0.40 0.49 0.52 0.53 0.49 0.57 0.76 0.93 1.00 0.94 0.86 0.86 0.98 1.07 1.22 1.28 1.17 1.04 0.75 0.62 0.44 0.21 0.20 0.20 0.19 0.12 0.04 0.00 0.00 0.00 0.00 0.00 0.00 0.00 0.00 0.01 0.05 0.07 0.12 0.10 0.14 0.20 0.22 0.22 0.27 0.22 0.30 0.45 0.48 0.45 0.29 0.14 0.11 0.09 0.10 0.09 0.09 0.05 0.06 0.16 0.19 0.24 0.28 0.33 0.32 0.31 0.28 0.32 0.28 0.23 0.27 0.37 0.38 0.42 0.39 0.35 0.39 0.41 0.42 0.39

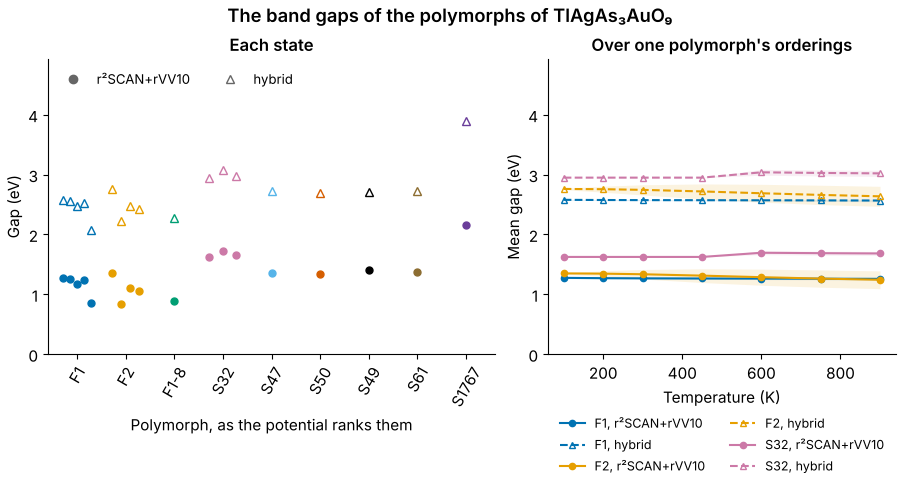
Left, the gaps of each polymorph's states that have DFT, with the hybrid's as triangles; in r²SCAN+rVV10 F1 has 0.85 to 1.28 eV, counting the cell that began quasirandom. Right, each polymorph with shared sites averaged over its own static orderings alone, with their spread shaded. In r²SCAN+rVV10 F1 has 1.27 eV at 300 K and 1.26 at 900 K; F2 has 1.33 eV at 300 K and 1.24 at 900 K; S32 has 1.62 eV at 300 K and 1.68 at 900 K. At some temperatures one state alone stands for S32. Its value at 900 K is that of F3, which was filed under it but may be a separate polymorph.

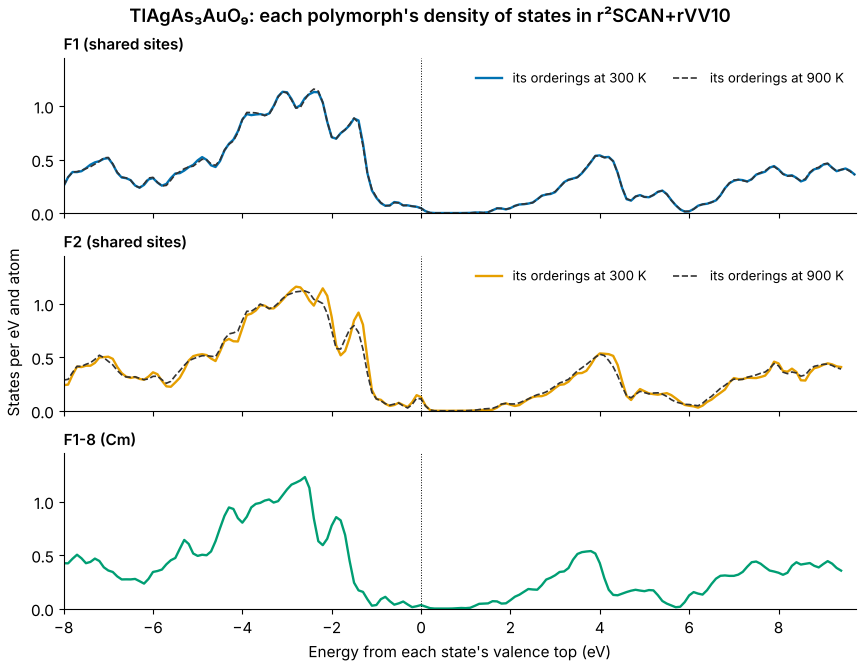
The density of states of F1, F2 and F1-8, the lowest 3 polymorphs in the potential at 300 K that have DFT. F1 and F2 are each averaged over its own static orderings, as weighted at 300 and 900 K. Each state's valence top is put at 0, and each is smeared by 0.1 eV.
